# Thermal conductivity of the lattice: Sr5Ge2Cl2, polymorph S1

The DFT runs are in VASP (r²SCAN+rVV10).

The nominal charges in Sr5Ge2Cl2 are Sr +2, Ge -4 and Cl -1.

The phonons here are calculated in the learned interatomic potential that was used for the structure search.

Phonons carry heat in two ways. Each mode travels as a particle until it is scattered, which gives κ = Σ c·v·v·τ/V from its heat capacity c, group velocity v and lifetime τ. Where branches lie closer together than their widths, heat also passes between them like a wave. That second part, the coherence, comes from the terms of the Green–Kubo formula that join two different branches at one wave vector, each weighted by a Lorentzian of their difference in frequency with the sum of their widths. It is negligible in simple crystals, but its share grows with temperature, and it can dominate in large or soft cells. Both need the modes' widths, and so the cubic part of the energy.

## Polymorph S1

The structure (36 atoms in the primitive cell) is at rest in the potential, and its harmonic constants come from a supercell of 1440 atoms.

### How anharmonic it is

Six supercells were drawn at each temperature from the harmonic phonons' own distribution of displacements, with zero-point motion and without modes under 0.3 THz. The measure is the rms of the force that the harmonic constants miss, over the rms of the whole force. The test's supercell is smaller than the phonons', and has harmonic constants of its own. Perturbation theory is taken here to be rough where that passes 0.4.

| T (K) | All atoms | Cl | Ge | Sr |
| --- | --- | --- | --- | --- |
| 100 | 0.169 | 0.212 | 0.145 | 0.163 |
| 300 | 0.308 | 0.373 | 0.277 | 0.296 |
| 600 | 0.412 | 0.499 | 0.367 | 0.395 |

### Third-order force constants

Each atom of the primitive cell was moved by ±0.03 Å along each axis, together with each atom within 6.93 Å of it, in a supercell of 144 atoms. That took 64,080 supercells. From the force F on a third atom, Φ = −[F(+,+) − F(+,−) − F(−,+) + F(−,−)]/(4h²), where h is the step. The constants were kept for the 43,260 ordered sets of three atoms, the first in the primitive cell, that all lie within that range of one another. They should not depend on the order of the three, and averaging over the orders changed them by 10.65%. They should also sum to zero over any one atom, since moving the whole crystal costs nothing. The cut-off breaks that rule slightly, and restoring it changed them by 3.22%.

### Widths

A mode decays into two others, or merges with one, at a rate given by the golden rule, and its width is that rate over 2π. The sum runs over a mesh of 126 wave vectors, of which 32 are distinct, with tetrahedra for the conservation of energy. Natural isotopes add a width that doesn't depend on temperature. Widths here are full widths in THz, and a lifetime is τ = 1/(2π × width). These are the optical modes at Γ. The rule fails for a mode that is wider than its frequency, and overstates the isotopes' width in a flat branch. No separate long-range electric term is added to the phonons, so the splitting of longitudinal from transverse optical modes is missing at Γ and rough near it.

| Mode | THz | Width at 100 K | 300 K | 600 K | From isotopes | Lifetime at 300 K (ps) |
| --- | --- | --- | --- | --- | --- | --- |
| 4 | 0.80 | 0.1390 | 0.4358 | overdamped | 0.0000 | 0.365 |
| 5 | 0.85 | 0.1138 | 0.3580 | 0.7192 | 0.0000 | 0.445 |
| 6 | 0.97 | 0.0174 | 0.0587 | 0.1187 | 0.0000 | 2.71 |
| 7 | 1.31 | 0.0132 | 0.0497 | 0.1017 | 0.0000 | 3.20 |
| 8 | 1.49 | 0.0231 | 0.0779 | 0.1577 | 0.0001 | 2.04 |
| 9 | 1.66 | 0.0938 | 0.2959 | 0.5949 | 0.0001 | 0.538 |
| 10 | 1.68 | 0.0674 | 0.2153 | 0.4333 | 0.0001 | 0.739 |
| 11 | 1.70 | 0.1407 | 0.4360 | 0.8749 | 0.0001 | 0.365 |
| 12 | 1.70 | 0.1276 | 0.3963 | 0.7956 | 0.0001 | 0.401 |
| 13 | 1.76 | 0.0541 | 0.1751 | 0.3529 | 0.0002 | 0.908 |
| 14 | 1.80 | 0.0177 | 0.0610 | 0.1236 | 0.0000 | 2.61 |
| 15 | 1.91 | 0.0734 | 0.2352 | 0.4735 | 0.0001 | 0.676 |
| 16 | 2.09 | 0.0347 | 0.1162 | 0.2351 | 0.0002 | 1.37 |
| 17 | 2.11 | 0.0296 | 0.0970 | 0.1959 | 0.0004 | 1.63 |
| 18 | 2.13 | 0.0244 | 0.0843 | 0.1710 | 0.0002 | 1.88 |
| 19 | 2.15 | 0.0369 | 0.1229 | 0.2485 | 0.0004 | 1.29 |
| 20 | 2.16 | 0.0268 | 0.0888 | 0.1794 | 0.0002 | 1.79 |
| 21 | 2.24 | 0.0266 | 0.0852 | 0.1716 | 0.0003 | 1.86 |
| 22 | 2.28 | 0.0187 | 0.0617 | 0.1246 | 0.0005 | 2.56 |
| 23 | 2.35 | 0.0465 | 0.1453 | 0.2919 | 0.0006 | 1.09 |
| 24 | 2.39 | 0.0485 | 0.1612 | 0.3259 | 0.0004 | 0.985 |
| 25 | 2.42 | 0.0366 | 0.1193 | 0.2406 | 0.0006 | 1.33 |
| 26 | 2.44 | 0.0580 | 0.1775 | 0.3559 | 0.0002 | 0.895 |
| 27 | 2.44 | 0.0190 | 0.0630 | 0.1273 | 0.0005 | 2.51 |
| 28 | 2.46 | 0.0235 | 0.0790 | 0.1599 | 0.0004 | 2.00 |
| 29 | 2.47 | 0.0361 | 0.1132 | 0.2276 | 0.0005 | 1.40 |
| 30 | 2.47 | 0.0494 | 0.1593 | 0.3210 | 0.0004 | 0.997 |
| 31 | 2.53 | 0.0380 | 0.1193 | 0.2399 | 0.0004 | 1.33 |
| 32 | 2.54 | 0.0211 | 0.0676 | 0.1362 | 0.0006 | 2.33 |
| 33 | 2.67 | 0.0408 | 0.1362 | 0.2754 | 0.0019 | 1.15 |
| 34 | 2.67 | 0.0175 | 0.0574 | 0.1158 | 0.0007 | 2.74 |
| 35 | 2.69 | 0.0247 | 0.0800 | 0.1612 | 0.0012 | 1.96 |
| 36 | 2.76 | 0.0309 | 0.1031 | 0.2085 | 0.0008 | 1.53 |
| 37 | 2.79 | 0.0692 | 0.2097 | 0.4198 | 0.0021 | 0.752 |
| 38 | 2.80 | 0.0193 | 0.0609 | 0.1225 | 0.0008 | 2.58 |
| 39 | 2.81 | 0.0238 | 0.0754 | 0.1518 | 0.0019 | 2.06 |
| 40 | 2.86 | 0.0370 | 0.1137 | 0.2281 | 0.0016 | 1.38 |
| 41 | 2.90 | 0.0533 | 0.1723 | 0.3473 | 0.0035 | 0.905 |
| 42 | 2.93 | 0.0421 | 0.1400 | 0.2830 | 0.0007 | 1.13 |
| 43 | 3.01 | 0.0612 | 0.1958 | 0.3944 | 0.0009 | 0.809 |
| 44 | 3.01 | 0.0697 | 0.2110 | 0.4225 | 0.0026 | 0.745 |
| 45 | 3.02 | 0.0535 | 0.1779 | 0.3597 | 0.0009 | 0.890 |
| 46 | 3.08 | 0.0529 | 0.1584 | 0.3169 | 0.0007 | 1.000 |
| 47 | 3.13 | 0.0261 | 0.0800 | 0.1605 | 0.0006 | 1.97 |
| 48 | 3.17 | 0.0269 | 0.0853 | 0.1717 | 0.0008 | 1.85 |
| 49 | 3.20 | 0.0321 | 0.0962 | 0.1924 | 0.0018 | 1.62 |
| 50 | 3.23 | 0.0318 | 0.1038 | 0.2094 | 0.0008 | 1.52 |
| 51 | 3.25 | 0.0348 | 0.1054 | 0.2111 | 0.0016 | 1.49 |
| 52 | 3.25 | 0.0689 | 0.2262 | 0.4568 | 0.0052 | 0.688 |
| 53 | 3.28 | 0.0260 | 0.0784 | 0.1570 | 0.0016 | 1.99 |
| 54 | 3.33 | 0.0394 | 0.1200 | 0.2404 | 0.0028 | 1.30 |
| 55 | 3.33 | 0.0385 | 0.1183 | 0.2373 | 0.0035 | 1.31 |
| 56 | 3.47 | 0.0307 | 0.0918 | 0.1835 | 0.0005 | 1.72 |
| 57 | 3.55 | 0.0270 | 0.0819 | 0.1639 | 0.0026 | 1.88 |
| 58 | 3.59 | 0.0447 | 0.1332 | 0.2662 | 0.0031 | 1.17 |
| 59 | 3.62 | 0.0662 | 0.1949 | 0.3891 | 0.0037 | 0.801 |
| 60 | 3.63 | 0.0278 | 0.0820 | 0.1638 | 0.0007 | 1.92 |
| 61 | 3.65 | 0.0594 | 0.1736 | 0.3463 | 0.0068 | 0.882 |
| 62 | 3.73 | 0.0335 | 0.1022 | 0.2048 | 0.0012 | 1.54 |
| 63 | 3.78 | 0.0550 | 0.1656 | 0.3314 | 0.0053 | 0.931 |
| 64 | 3.80 | 0.0502 | 0.1465 | 0.2922 | 0.0018 | 1.07 |
| 65 | 3.81 | 0.0837 | 0.2508 | 0.5018 | 0.0044 | 0.624 |
| 66 | 3.83 | 0.0446 | 0.1327 | 0.2652 | 0.0029 | 1.17 |
| 67 | 3.88 | 0.0329 | 0.0955 | 0.1905 | 0.0019 | 1.63 |
| 68 | 3.93 | 0.0416 | 0.1208 | 0.2408 | 0.0018 | 1.30 |
| 69 | 3.93 | 0.0246 | 0.0731 | 0.1460 | 0.0032 | 2.09 |
| 70 | 3.97 | 0.0602 | 0.1784 | 0.3566 | 0.0015 | 0.884 |
| 71 | 3.98 | 0.0355 | 0.1062 | 0.2125 | 0.0019 | 1.47 |
| 72 | 4.04 | 0.0140 | 0.0415 | 0.0829 | 0.0034 | 3.55 |
| 73 | 4.06 | 0.0491 | 0.1423 | 0.2837 | 0.0012 | 1.11 |
| 74 | 4.09 | 0.0332 | 0.0965 | 0.1924 | 0.0035 | 1.59 |
| 75 | 4.12 | 0.0837 | 0.2487 | 0.4972 | 0.0078 | 0.620 |
| 76 | 4.14 | 0.0251 | 0.0737 | 0.1472 | 0.0062 | 1.99 |
| 77 | 4.15 | 0.0440 | 0.1266 | 0.2522 | 0.0074 | 1.19 |
| 78 | 4.17 | 0.0314 | 0.0903 | 0.1799 | 0.0020 | 1.72 |
| 79 | 4.22 | 0.0371 | 0.1095 | 0.2186 | 0.0031 | 1.41 |
| 80 | 4.38 | 0.0508 | 0.1498 | 0.2992 | 0.0139 | 0.973 |
| 81 | 4.42 | 0.0590 | 0.1694 | 0.3374 | 0.0055 | 0.910 |
| 82 | 4.45 | 0.0383 | 0.1083 | 0.2153 | 0.0111 | 1.33 |
| 83 | 4.48 | 0.0336 | 0.0959 | 0.1908 | 0.0098 | 1.51 |
| 84 | 4.51 | 0.0737 | 0.2171 | 0.4336 | 0.0224 | 0.664 |
| 85 | 4.53 | 0.0624 | 0.1773 | 0.3527 | 0.0157 | 0.825 |
| 86 | 4.55 | 0.0387 | 0.1101 | 0.2191 | 0.0072 | 1.36 |
| 87 | 4.60 | 0.0559 | 0.1613 | 0.3214 | 0.0088 | 0.936 |
| 88 | 4.66 | 0.0377 | 0.1073 | 0.2135 | 0.0112 | 1.34 |
| 89 | 4.66 | 0.0311 | 0.0877 | 0.1743 | 0.0083 | 1.66 |
| 90 | 4.72 | 0.0303 | 0.0854 | 0.1697 | 0.0057 | 1.75 |
| 91 | 4.75 | 0.0246 | 0.0700 | 0.1393 | 0.0093 | 2.01 |
| 92 | 4.80 | 0.0493 | 0.1376 | 0.2732 | 0.0094 | 1.08 |
| 93 | 4.80 | 0.0496 | 0.1396 | 0.2773 | 0.0078 | 1.08 |
| 94 | 4.84 | 0.0418 | 0.1182 | 0.2351 | 0.0079 | 1.26 |
| 95 | 4.87 | 0.0473 | 0.1329 | 0.2641 | 0.0134 | 1.09 |
| 96 | 4.89 | 0.0399 | 0.1114 | 0.2211 | 0.0080 | 1.33 |
| 97 | 4.89 | 0.0586 | 0.1649 | 0.3276 | 0.0032 | 0.947 |
| 98 | 5.02 | 0.1118 | 0.3086 | 0.6121 | 0.0153 | 0.491 |
| 99 | 5.05 | 0.1174 | 0.3242 | 0.6431 | 0.0105 | 0.475 |
| 100 | 5.06 | 0.0673 | 0.1860 | 0.3690 | 0.0104 | 0.810 |
| 101 | 5.12 | 0.0806 | 0.2225 | 0.4412 | 0.0069 | 0.694 |
| 102 | 5.14 | 0.0661 | 0.1824 | 0.3617 | 0.0032 | 0.858 |
| 103 | 5.18 | 0.0471 | 0.1292 | 0.2562 | 0.0024 | 1.21 |
| 104 | 5.54 | 0.1401 | 0.3797 | 0.7515 | 0.0149 | 0.403 |
| 105 | 5.67 | 0.1350 | 0.3643 | 0.7206 | 0.0224 | 0.412 |
| 106 | 5.77 | 0.1188 | 0.3213 | 0.6358 | 0.1057 | 0.373 |
| 107 | 5.78 | 0.1244 | 0.3364 | 0.6656 | 0.1253 | 0.345 |
| 108 | 5.98 | 0.1286 | 0.3458 | 0.6838 | 0.0004 | 0.460 |

Over the whole mesh at 300 K, with the branches numbered by frequency and the means weighted by heat capacity:

| Branch | Mean THz | Heat capacity (kJ/(m³ K)) | Mean speed (km/s) | Mean width (THz) | Particle conductivity (mW/(m K)) |
| --- | --- | --- | --- | --- | --- |
| 1 | 0.73 | 12.4 | 0.977 | 0.1138 | 27.1 |
| 2 | 0.81 | 12.4 | 0.967 | 0.1034 | 21.6 |
| 3 | 0.93 | 12.3 | 1.021 | 0.0981 | 28.7 |
| 4 | 1.03 | 12.4 | 1.120 | 0.1125 | 21.8 |
| 5 | 1.24 | 12.4 | 0.883 | 0.1339 | 6.7 |
| 6 | 1.32 | 12.4 | 0.930 | 0.1105 | 14.3 |
| 7 | 1.43 | 12.4 | 0.950 | 0.1205 | 20.6 |
| 8 | 1.52 | 12.4 | 0.535 | 0.1662 | 2.0 |
| 9 | 1.59 | 12.4 | 0.482 | 0.1515 | 1.3 |
| 10 | 1.63 | 12.4 | 0.575 | 0.1826 | 3.3 |
| 11 | 1.71 | 12.4 | 0.582 | 0.1478 | 2.7 |
| 12 | 1.75 | 12.4 | 0.551 | 0.1572 | 1.8 |
| 13 | 1.83 | 12.4 | 0.484 | 0.1585 | 1.3 |
| 14 | 1.87 | 12.4 | 0.609 | 0.1362 | 4.7 |
| 15 | 1.97 | 12.4 | 0.647 | 0.1410 | 2.6 |
| 16 | 2.01 | 12.4 | 0.570 | 0.1292 | 2.7 |
| 17 | 2.08 | 12.4 | 0.386 | 0.1139 | 1.2 |
| 18 | 2.11 | 12.4 | 0.398 | 0.1250 | 1.4 |
| 19 | 2.16 | 12.3 | 0.387 | 0.1178 | 1.1 |
| 20 | 2.20 | 12.3 | 0.417 | 0.1134 | 1.3 |
| 21 | 2.24 | 12.3 | 0.356 | 0.1110 | 1.0 |
| 22 | 2.29 | 12.3 | 0.300 | 0.1157 | 0.7 |
| 23 | 2.32 | 12.3 | 0.374 | 0.1178 | 1.1 |
| 24 | 2.35 | 12.3 | 0.403 | 0.1153 | 1.4 |
| 25 | 2.40 | 12.3 | 0.372 | 0.1241 | 1.5 |
| 26 | 2.43 | 12.3 | 0.471 | 0.1227 | 2.1 |
| 27 | 2.48 | 12.3 | 0.418 | 0.1251 | 1.3 |
| 28 | 2.51 | 12.3 | 0.380 | 0.1171 | 1.1 |
| 29 | 2.54 | 12.3 | 0.394 | 0.1144 | 1.1 |
| 30 | 2.57 | 12.3 | 0.436 | 0.1268 | 1.4 |
| 31 | 2.60 | 12.3 | 0.429 | 0.1230 | 1.3 |
| 32 | 2.62 | 12.3 | 0.377 | 0.1277 | 0.9 |
| 33 | 2.67 | 12.3 | 0.383 | 0.1329 | 0.9 |
| 34 | 2.69 | 12.3 | 0.389 | 0.1311 | 0.9 |
| 35 | 2.74 | 12.3 | 0.316 | 0.1402 | 0.6 |
| 36 | 2.76 | 12.3 | 0.257 | 0.1365 | 0.4 |
| 37 | 2.80 | 12.3 | 0.276 | 0.1380 | 0.6 |
| 38 | 2.82 | 12.3 | 0.218 | 0.1304 | 0.4 |
| 39 | 2.86 | 12.3 | 0.345 | 0.1361 | 0.9 |
| 40 | 2.88 | 12.3 | 0.318 | 0.1400 | 0.9 |
| 41 | 2.91 | 12.2 | 0.274 | 0.1263 | 0.6 |
| 42 | 2.94 | 12.2 | 0.394 | 0.1237 | 1.0 |
| 43 | 2.99 | 12.2 | 0.303 | 0.1291 | 0.7 |
| 44 | 3.03 | 12.2 | 0.373 | 0.1472 | 0.8 |
| 45 | 3.07 | 12.2 | 0.360 | 0.1312 | 0.8 |
| 46 | 3.10 | 12.2 | 0.345 | 0.1204 | 0.9 |
| 47 | 3.14 | 12.2 | 0.352 | 0.1306 | 0.8 |
| 48 | 3.17 | 12.2 | 0.293 | 0.1213 | 0.6 |
| 49 | 3.21 | 12.2 | 0.324 | 0.1163 | 0.7 |
| 50 | 3.23 | 12.2 | 0.326 | 0.1304 | 0.7 |
| 51 | 3.28 | 12.2 | 0.319 | 0.1314 | 0.6 |
| 52 | 3.30 | 12.2 | 0.294 | 0.1428 | 0.5 |
| 53 | 3.33 | 12.2 | 0.311 | 0.1238 | 0.6 |
| 54 | 3.36 | 12.2 | 0.277 | 0.1211 | 0.6 |
| 55 | 3.40 | 12.2 | 0.294 | 0.1307 | 0.5 |
| 56 | 3.43 | 12.2 | 0.345 | 0.1164 | 1.0 |
| 57 | 3.47 | 12.2 | 0.410 | 0.1169 | 1.3 |
| 58 | 3.51 | 12.2 | 0.513 | 0.1213 | 1.8 |
| 59 | 3.55 | 12.1 | 0.420 | 0.1361 | 1.2 |
| 60 | 3.59 | 12.1 | 0.360 | 0.1496 | 0.8 |
| 61 | 3.62 | 12.1 | 0.445 | 0.1487 | 1.1 |
| 62 | 3.66 | 12.1 | 0.499 | 0.1422 | 1.4 |
| 63 | 3.69 | 12.1 | 0.538 | 0.1495 | 1.6 |
| 64 | 3.72 | 12.1 | 0.503 | 0.1454 | 1.5 |
| 65 | 3.75 | 12.1 | 0.514 | 0.1384 | 1.7 |
| 66 | 3.77 | 12.1 | 0.487 | 0.1341 | 1.5 |
| 67 | 3.80 | 12.1 | 0.455 | 0.1337 | 1.2 |
| 68 | 3.82 | 12.1 | 0.560 | 0.1295 | 2.4 |
| 69 | 3.90 | 12.1 | 0.601 | 0.1074 | 2.9 |
| 70 | 3.95 | 12.1 | 0.499 | 0.1234 | 1.8 |
| 71 | 4.01 | 12.1 | 0.362 | 0.1315 | 0.9 |
| 72 | 4.04 | 12.0 | 0.319 | 0.1331 | 0.7 |
| 73 | 4.08 | 12.0 | 0.373 | 0.1436 | 0.9 |
| 74 | 4.11 | 12.0 | 0.294 | 0.1564 | 0.5 |
| 75 | 4.14 | 12.0 | 0.272 | 0.1480 | 0.4 |
| 76 | 4.17 | 12.0 | 0.264 | 0.1439 | 0.5 |
| 77 | 4.24 | 12.0 | 0.372 | 0.1289 | 0.8 |
| 78 | 4.27 | 12.0 | 0.357 | 0.1241 | 0.8 |
| 79 | 4.33 | 12.0 | 0.410 | 0.1376 | 1.1 |
| 80 | 4.37 | 12.0 | 0.308 | 0.1465 | 0.6 |
| 81 | 4.43 | 12.0 | 0.262 | 0.1492 | 0.4 |
| 82 | 4.47 | 12.0 | 0.240 | 0.1533 | 0.3 |
| 83 | 4.50 | 11.9 | 0.237 | 0.1585 | 0.4 |
| 84 | 4.53 | 11.9 | 0.194 | 0.1534 | 0.2 |
| 85 | 4.56 | 11.9 | 0.192 | 0.1406 | 0.2 |
| 86 | 4.58 | 11.9 | 0.245 | 0.1340 | 0.4 |
| 87 | 4.62 | 11.9 | 0.257 | 0.1422 | 0.3 |
| 88 | 4.65 | 11.9 | 0.258 | 0.1377 | 0.4 |
| 89 | 4.69 | 11.9 | 0.241 | 0.1437 | 0.3 |
| 90 | 4.72 | 11.9 | 0.182 | 0.1463 | 0.2 |
| 91 | 4.74 | 11.9 | 0.192 | 0.1450 | 0.2 |
| 92 | 4.76 | 11.9 | 0.201 | 0.1618 | 0.2 |
| 93 | 4.82 | 11.9 | 0.287 | 0.1775 | 0.4 |
| 94 | 4.84 | 11.9 | 0.230 | 0.1865 | 0.2 |
| 95 | 4.89 | 11.9 | 0.252 | 0.1896 | 0.3 |
| 96 | 4.91 | 11.8 | 0.285 | 0.1816 | 0.6 |
| 97 | 4.98 | 11.8 | 0.295 | 0.1870 | 0.5 |
| 98 | 5.02 | 11.8 | 0.362 | 0.2190 | 0.6 |
| 99 | 5.10 | 11.8 | 0.561 | 0.2021 | 1.5 |
| 100 | 5.14 | 11.8 | 0.451 | 0.2043 | 0.9 |
| 101 | 5.26 | 11.8 | 0.567 | 0.2764 | 0.9 |
| 102 | 5.29 | 11.8 | 0.705 | 0.2401 | 2.6 |
| 103 | 5.39 | 11.7 | 0.816 | 0.2704 | 2.3 |
| 104 | 5.49 | 11.7 | 0.577 | 0.3094 | 1.0 |
| 105 | 5.66 | 11.7 | 0.375 | 0.3787 | 0.4 |
| 106 | 5.69 | 11.6 | 0.329 | 0.3891 | 0.2 |
| 107 | 5.78 | 11.6 | 0.126 | 0.4905 | 0.1 |
| 108 | 5.81 | 11.6 | 0.283 | 0.4293 | 0.4 |

The heat capacity comes to 1.31 MJ/(m³ K), and the last column to 0.246 W/(m K). The mean mode moves at 0.42 km/s and has a width of 0.15 THz, against a mean spacing between branches of 6.00/108 = 0.056 THz. Weighted by the particle conductivity, the median speed is 1.44 km/s, the median lifetime 2.2 ps and the median mean free path 3.0 nm.

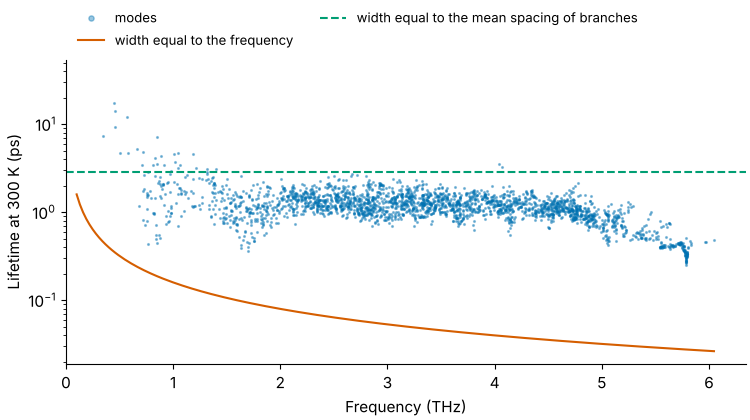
The lifetimes at 300 K of 2,500 modes of S1, picked at random from the mesh's distinct wave vectors. Modes below the dashed line overlap their neighbours, as do some above it where branches crowd. Below the solid line a mode would hardly oscillate, and none of those drawn lies there.

### The conductivity

Conductivities are in W/(m K). x, y and z are the Cartesian axes in which the conventional cell's unit vectors are a = (1.000, 0.000, 0.024), b = (0.000, 1.000, 0.000), c = (−0.024, 0.000, 1.000).

| T (K) | xx | yy | zz | yz | xz | xy | Mean as particles | Mean between branches | Mean in total | Width ÷ frequency, capped at 100%, mean by heat capacity |
| --- | --- | --- | --- | --- | --- | --- | --- | --- | --- | --- |
| 50 | 1.519 | 2.536 | 1.030 | 0.000 | 0.012 | 0.000 | 1.550 | 0.145 | 1.695 | 0.8% |
| 100 | 0.794 | 1.423 | 0.651 | 0.000 | 0.003 | 0.000 | 0.730 | 0.227 | 0.956 | 1.7% |
| 150 | 0.600 | 1.095 | 0.544 | 0.000 | 0.001 | 0.000 | 0.488 | 0.258 | 0.746 | 2.5% |
| 200 | 0.505 | 0.926 | 0.488 | 0.000 | 0.000 | 0.000 | 0.367 | 0.272 | 0.640 | 3.3% |
| 300 | 0.410 | 0.747 | 0.427 | 0.000 | 0.000 | 0.000 | 0.246 | 0.282 | 0.528 | 4.9% |
| 400 | 0.362 | 0.651 | 0.393 | 0.000 | −0.001 | 0.000 | 0.185 | 0.284 | 0.469 | 6.6% |
| 500 | 0.332 | 0.588 | 0.371 | 0.000 | −0.001 | 0.000 | 0.148 | 0.282 | 0.430 | 8.2% |
| 600 | 0.312 | 0.543 | 0.354 | 0.000 | −0.001 | 0.000 | 0.124 | 0.279 | 0.403 | 9.9% |
| 750 | 0.290 | 0.493 | 0.335 | 0.000 | −0.001 | 0.000 | 0.099 | 0.274 | 0.373 | 12.3% |
| 900 | 0.275 | 0.457 | 0.321 | 0.000 | −0.001 | 0.000 | 0.083 | 0.268 | 0.351 | 14.8% |

At 300 K the principal values are 0.410, 0.427 and 0.747, and the terms between branches give 53% of the mean. From 300 to 600 K the mean goes as T to the power −0.39, where particles with a classical heat capacity would give −1. The value at 50 K hangs on few modes, and is the least sure.

With the heat capacity C, the mean conductivity gives the diffusivity κ/C, which sets how fast a change of temperature spreads, and the effusivity √(κC), which sets how much heat a surface takes up.

| T (K) | κ (W/(m K)) | C (MJ/(m³ K)) | Diffusivity (mm²/s) | Effusivity (W √s/(m² K)) |
| --- | --- | --- | --- | --- |
| 100 | 0.956 | 1.07 | 0.895 | 1010 |
| 300 | 0.528 | 1.31 | 0.403 | 830 |
| 600 | 0.403 | 1.34 | 0.301 | 730 |

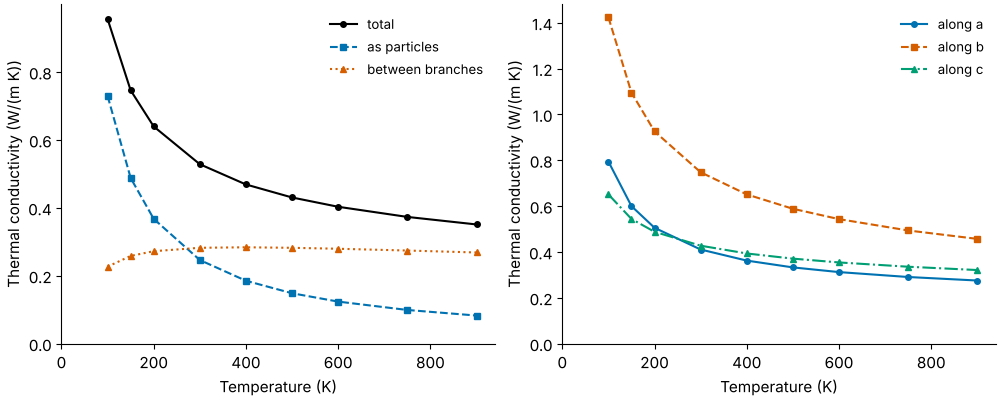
The lattice's thermal conductivity of S1, from the first run (on a mesh, with Lorentzian lines), as the mean over directions with its two parts (left), and in total along the conventional cell's axes (right).

### Which phonons carry it

| Frequency (THz) | Particle conductivity at 300 K (mW/(m K)) |
| --- | --- |
| 0.00 to 0.30 | 0.0 |
| 0.30 to 0.60 | 43.6 |
| 0.60 to 0.91 | 29.9 |
| 0.91 to 1.21 | 46.9 |
| 1.21 to 1.51 | 21.0 |
| 1.51 to 1.81 | 10.6 |
| 1.81 to 2.12 | 13.2 |
| 2.12 to 2.42 | 8.0 |
| 2.42 to 2.72 | 11.6 |
| 2.72 to 3.02 | 6.1 |
| 3.02 to 3.33 | 6.4 |
| 3.33 to 3.63 | 10.0 |
| 3.63 to 3.93 | 13.4 |
| 3.93 to 4.23 | 6.0 |
| 4.23 to 4.54 | 4.1 |
| 4.54 to 4.84 | 2.8 |
| 4.84 to 5.14 | 3.3 |
| 5.14 to 5.44 | 5.9 |
| 5.44 to 5.74 | 2.7 |
| 5.74 to 6.05 | 0.5 |

| Mean free path up to (nm) | Share of the particle conductivity |
| --- | --- |
| 0.24 | 1.2% |
| 0.48 | 8.3% |
| 0.96 | 26.8% |
| 1.9 | 43.7% |
| 3.9 | 52.1% |
| 7.7 | 64.3% |
| 15 | 75.7% |
| 31 | 88.0% |

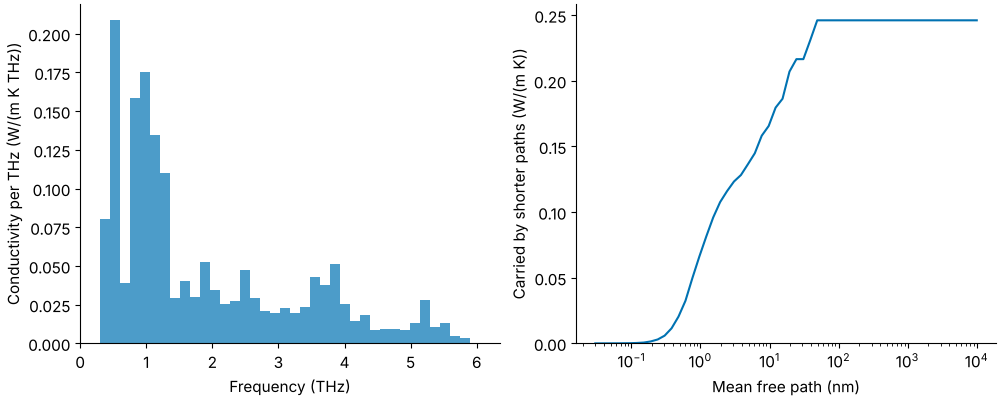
Which phonons of S1 carry the particle part of the conductivity at 300 K, by frequency (left) and accumulated over mean free path (right). Half of it comes from under 1.3 THz, and half from paths shorter than 3.0 nm.

Walls a distance L apart add a rate of about v/L to each mode. This is the mean conductivity with them, taking the terms between branches as unchanged, beside that of an isotopically pure crystal.

| T (K) | Large crystal | L = 10 nm | L = 30 nm | L = 100 nm | L = 1,000 nm | No isotopes |
| --- | --- | --- | --- | --- | --- | --- |
| 100 | 0.956 | 0.555 | 0.683 | 0.809 | 0.932 | 0.967 |
| 300 | 0.528 | 0.447 | 0.483 | 0.509 | 0.526 | 0.530 |
| 600 | 0.403 | 0.375 | 0.389 | 0.398 | 0.402 | 0.403 |

### Convergence

At 300 K, as means over directions in W/(m K):

| Run | Wave vectors | Range of the constants (Å) | As particles | Between branches | Total |
| --- | --- | --- | --- | --- | --- |
| Main | 126 | 6.93 | 0.246 | 0.282 | 0.528 |
| Coarser mesh | 75 | 6.93 | 0.255 | 0.269 | 0.524 |
| Coarser mesh and shorter range | 75 | 5.70 | 0.290 | 0.268 | 0.558 |

The bar below also uses the test against r²SCAN+rVV10 that was made for the thermal expansion, in which the potential's harmonic forces were 0.99 times DFT's, and its anharmonic ones 0.99 times.

The runs' differences give an error bar on the mean at 300 K. Where the finer mesh gives more, what a mesh misses is taken to go as its spacing. The particle part goes as the harmonic constants to the power 3.5, over the square of the cubic ones, and the coherence roughly as the root of the harmonic ones. Scaling each set to match DFT's forces gives the last two rows.

| Source | Arithmetic | Change (W/(m K)) |
| --- | --- | --- |
| Mesh, carried on to an endless one | (0.528 − 0.524)/(∛(126/75) − 1) | 0.021 |
| Range of the constants | 0.558 − 0.524 | 0.034 |
| The potential against DFT, in the particle part | 0.246 × (0.99²/0.99^3.5 − 1) | 0.004 |
| The potential against DFT, in the coherence | 0.282 × (1/√0.99 − 1) | 0.001 |

The root of the sum of their squares is 0.040 W/(m K).

A finite mesh misses the longest sound waves, and relaxation times treat collisions that keep the crystal momentum as if they resisted the flow. Both tend to make the value too low, and leaving out four-phonon scattering and defects makes it too high.

## The polymorph's values

At 300 K the mean is 0.53 ± 0.04 W/(m K). That bar is the mean's alone, and covers the mesh and the range of the third-order constants, and the potential's difference from DFT. It doesn't cover the harmonic supercell's size, four-phonon scattering, the shift of frequencies with temperature or defects, which may matter more.

At 300 K S1 conducts 0.410, 0.747 and 0.427 W/(m K) along its conventional axes a, b and c. Half of its particle part comes from mean free paths under 3.0 nm, and grains of 30 nm would bring the mean down to 0.483 W/(m K).

A screw axis or glide plane pairs bands on the zone's faces. Where the mesh has points there, their heat can be counted as coherence, so that share may be too high and the particle part too low. The total is hardly affected, but the figures for grains and free paths rest on the particle part. In S1 41% of the rms force at 600 K isn't harmonic, so its values at that temperature and above are rough. No separate long-range electric term is added to the phonons, so the splitting of longitudinal from transverse optical modes is missing at Γ and rough near it. The values are for a perfect crystal, and assume that the phase survives at each temperature.




Further known sources of error: the mesh of k-points or wave vectors.